# The electronic properties of each polymorph of Rb9Ca5Sn4H27

The nominal charges in Rb9Ca5Sn4H27 are Rb +1, Ca +2, Sn +2 and H -1. A search with a learned interatomic potential found its low states, of which a few were chosen to stand for the rest. The states were relaxed in DFT (VASP 6.6.1, r²SCAN+rVV10, PAW, a cutoff of 600 eV, no spin-orbit coupling and no U), keeping their symmetry. They were picked by the potential's energies, as the lowest states of the close polymorphs and of some unlike ones, with samples of the orderings, so some low states are left out. The relaxations used a coarser k-mesh than the final energies and bands. A structure is given by its space group, its conventional cell in Å and degrees, and one atom of each site, with its Wyckoff position and fractional coordinates. Wave vectors and meshes refer to the primitive cell that was calculated, which isn't always the one printed. An atom's neighbours are those within 1.2 times the distance of its nearest, with each distance scaled by the two atoms' covalent radii, and any within the sum of those radii.

The states, with their space group (at a looser tolerance than in the listed structures), their energy in meV per atom above the lowest in DFT and in the learned potential, their volume in Å³/atom, and their r²SCAN+rVV10 gap in eV:
S2 (an ordered state), P1: 0.0, +0.1, 19.38, 2.27 (3.63 in the hybrid)
F1-1 (one ordering of polymorph F1), P1: +0.7, 0.0, 19.89, 1.86 (3.22 in the hybrid)
S6 (an ordered state), P1: +1.0, +0.3, 19.82, 1.85 (3.20 in the hybrid)
S3 (an ordered state), P1: +1.1, +0.2, 19.86, 1.87 (3.22 in the hybrid)
S4 (an ordered state), P1: +1.2, +0.2, 19.90, 1.86 (3.21 in the hybrid)
S10 (an ordered state), P1: +1.2, +0.8, 19.86, 1.92 (3.29 in the hybrid)
S5 (an ordered state), P1: +1.3, +0.3, 19.90, 1.89 (3.25 in the hybrid)
S8 (an ordered state), P1: +1.4, +0.7, 19.80, 1.89 (3.25 in the hybrid)
S12 (an ordered state), P1: +1.7, +0.9, 19.88, 1.90 (3.26 in the hybrid)
S7 (an ordered state), P1: +1.8, +0.5, 20.00, 1.92 (3.29 in the hybrid)
S23 (an ordered state), P1: +2.6, +1.3, 19.87, 1.86 (3.25 in the hybrid)
S52 (an ordered state), P1: +2.7, +2.0, 19.83, 1.87 (3.24 in the hybrid)
S29 (an ordered state), P1: +3.2, +1.4, 20.05, 1.91 (3.30 in the hybrid)
S67 (an ordered state), P1: +3.6, +2.3, 20.12, 1.92 (3.31 in the hybrid)
S103 (an ordered state), P1: +4.5, +3.1, 20.01, 1.93 (3.30 in the hybrid)
S186 (an ordered state), P1: +5.7, +4.4, 20.13, 1.32 (2.61 in the hybrid)
S314 (an ordered state), P1: +6.4, +6.5, 20.05, 1.17 (2.44 in the hybrid)
S250 (an ordered state), P1: +7.5, +5.5, 20.31, 1.88 (3.23 in the hybrid)
S509 (an ordered state), P1: +9.6, +9.0, 19.26, 2.31 (3.79 in the hybrid)
S508 (an ordered state), P1: +11.8, +9.0, 20.79, 1.22 (2.43 in the hybrid)
F1-2 (an ordered state, assigned to no polymorph), P1: +32.1, +30.4, 20.55, 1.66 (3.00 in the hybrid)
F1-SQS (a special quasirandom structure of polymorph F1), P1: +118.9, +112.5, 21.90, 0.63 (1.72 in the hybrid)
The hybrid's share of exact exchange is 1/ε∞. For F1-1, S6, S10, S23, S29, S52, S67, S103, S186, S250, S314, S508, S509, F1-2, F1-SQS, S12, S3, S5, S4, S7 and S8 it was taken from another low structure's ε∞. Any other ordering takes its framework's.

The polymorphs in DFT, with the static energy of the lowest state calculated for each, in meV per atom above the lowest of all and then against the competing mixture:
S2: 0.0, +52.1
F1: +0.7, +52.8
S6: +1.0, +53.1
S3: +1.1, +53.2
S4: +1.2, +53.4
S10: +1.2, +53.4
S5: +1.3, +53.4
S8: +1.4, +53.6
S12: +1.7, +53.8
S7: +1.8, +53.9
S23: +2.6, +54.7
S52: +2.7, +54.8
S29: +3.2, +55.3
S67: +3.6, +55.8
S103: +4.5, +56.7
S186: +5.7, +57.8
S314: +6.4, +58.5
S250: +7.5, +59.6
S509: +9.6, +61.7
S508: +11.8, +63.9
Of the potential's leading polymorphs, S11 has no DFT result.
In static DFT Rb9Ca5Sn4H27 lies 52.1 meV/atom above CaH2, Rb2CaH4, H2 and RbSnH, which are DFT's lowest mixture of the solids that the potential put in a mixture at any temperature. With the potential's free energies shifted by DFT, the lowest polymorph with DFT and its free energy above the products in meV per atom are F1 at +64.5 at 100 K, S10 at +91.2 at 300 K, S10 at +112.4 at 450 K, S10 at +134.3 at 600 K and S314 at +179.6 at 900 K. On that basis, at 100, 300 and 450 K Rb9Ca5Sn4H27 is unstable, and would split into CaH2, Rb2CaH4, RbSn and H2 gas; at 600 K it is unstable, and would split into RbCaH3, RbSn and H2 gas; at 900 K it is unstable, and would split into Ca5Sn3H, Rb, RbSn and H2 gas. The gases considered don't include Rb vapour, so the hot rows may put the products too high, and the crystal too stable.

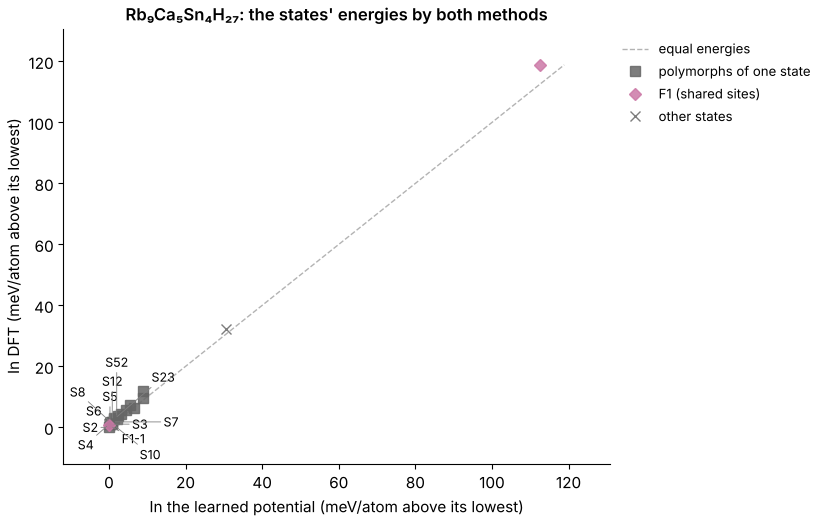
The static energies of the 22 states relaxed in r²SCAN+rVV10 against the learned potential's, by polymorph. DFT puts S2 lowest, and the potential's lowest of these, F1-1, 0.7 meV/atom above it. After a common shift the two differ by 1.3 meV/atom, as a root mean square.

## Each polymorph's properties

The polymorphs' properties are for static structures, with no thermal expansion and no shift of the gap by vibrations.

Polymorph S2, which is taken as one ordered structure:
volume: 19.38 Å³/atom
r²SCAN+rVV10 gap: 2.266 eV
r²SCAN+rVV10 direct gap: 2.374 eV
gap in the hybrid: 3.630 eV
mean inverse hole mass: 0.12 per electron mass
mean inverse electron mass: 0.62 per electron mass
framework's ε∞: 3.51

Polymorph F1, from its one ordering with a weight in DFT, F1-1:
volume: 19.89 Å³/atom
r²SCAN+rVV10 gap: 1.863 eV
r²SCAN+rVV10 direct gap: 1.866 eV
gap in the hybrid: 3.220 eV
mean inverse hole mass: 0.63 per electron mass
mean inverse electron mass: 1.15 per electron mass

Polymorph S6, which is taken as one ordered structure:
volume: 19.82 Å³/atom
r²SCAN+rVV10 gap: 1.847 eV
r²SCAN+rVV10 direct gap: 1.850 eV
gap in the hybrid: 3.200 eV
mean inverse hole mass: 0.61 per electron mass
mean inverse electron mass: 1.17 per electron mass

Polymorph S3, which is taken as one ordered structure:
volume: 19.86 Å³/atom
r²SCAN+rVV10 gap: 1.869 eV
r²SCAN+rVV10 direct gap: 1.872 eV
gap in the hybrid: 3.224 eV
mean inverse hole mass: 0.59 per electron mass
mean inverse electron mass: 1.14 per electron mass

Polymorph S4, which is taken as one ordered structure:
volume: 19.90 Å³/atom
r²SCAN+rVV10 gap: 1.865 eV
r²SCAN+rVV10 direct gap: 1.867 eV
gap in the hybrid: 3.213 eV
mean inverse hole mass: 0.54 per electron mass
mean inverse electron mass: 1.21 per electron mass

Polymorph S10, which is taken as one ordered structure:
volume: 19.86 Å³/atom
r²SCAN+rVV10 gap: 1.924 eV
r²SCAN+rVV10 direct gap: 1.929 eV
gap in the hybrid: 3.288 eV
mean inverse hole mass: 0.41 per electron mass
mean inverse electron mass: 1.14 per electron mass

Polymorph S5, which is taken as one ordered structure:
volume: 19.90 Å³/atom
r²SCAN+rVV10 gap: 1.894 eV
r²SCAN+rVV10 direct gap: 1.896 eV
gap in the hybrid: 3.249 eV
mean inverse hole mass: 0.50 per electron mass
mean inverse electron mass: 1.08 per electron mass

Polymorph S8, which is taken as one ordered structure:
volume: 19.80 Å³/atom
r²SCAN+rVV10 gap: 1.893 eV
r²SCAN+rVV10 direct gap: 1.897 eV
gap in the hybrid: 3.253 eV
mean inverse hole mass: 0.39 per electron mass
mean inverse electron mass: 1.12 per electron mass

Polymorph S12, which is taken as one ordered structure:
volume: 19.88 Å³/atom
r²SCAN+rVV10 gap: 1.900 eV
r²SCAN+rVV10 direct gap: 1.904 eV
gap in the hybrid: 3.256 eV
mean inverse hole mass: 0.40 per electron mass
mean inverse electron mass: 1.22 per electron mass

Polymorph S7, which is taken as one ordered structure:
volume: 20.00 Å³/atom
r²SCAN+rVV10 gap: 1.924 eV
r²SCAN+rVV10 direct gap: 1.926 eV
gap in the hybrid: 3.286 eV
mean inverse hole mass: 0.36 per electron mass
mean inverse electron mass: 1.09 per electron mass

Polymorph S23, which is taken as one ordered structure:
volume: 19.87 Å³/atom
r²SCAN+rVV10 gap: 1.864 eV
r²SCAN+rVV10 direct gap: 1.867 eV
gap in the hybrid: 3.252 eV
mean inverse hole mass: 0.33 per electron mass
mean inverse electron mass: 1.36 per electron mass

Polymorph S52, which is taken as one ordered structure:
volume: 19.83 Å³/atom
r²SCAN+rVV10 gap: 1.868 eV
r²SCAN+rVV10 direct gap: 1.870 eV
gap in the hybrid: 3.243 eV
mean inverse hole mass: 0.54 per electron mass
mean inverse electron mass: 1.37 per electron mass

Polymorph S29, which is taken as one ordered structure:
volume: 20.05 Å³/atom
r²SCAN+rVV10 gap: 1.907 eV
r²SCAN+rVV10 direct gap: 1.909 eV
gap in the hybrid: 3.299 eV
mean inverse hole mass: 0.45 per electron mass
mean inverse electron mass: 1.34 per electron mass

Polymorph S67, which is taken as one ordered structure:
volume: 20.12 Å³/atom
r²SCAN+rVV10 gap: 1.922 eV
r²SCAN+rVV10 direct gap: 1.925 eV
gap in the hybrid: 3.313 eV
mean inverse hole mass: 0.49 per electron mass
mean inverse electron mass: 0.98 per electron mass

Polymorph S103, which is taken as one ordered structure:
volume: 20.01 Å³/atom
r²SCAN+rVV10 gap: 1.927 eV
r²SCAN+rVV10 direct gap: 1.929 eV
gap in the hybrid: 3.299 eV
mean inverse hole mass: 0.53 per electron mass
mean inverse electron mass: 1.38 per electron mass

Polymorph S186, which is taken as one ordered structure:
volume: 20.13 Å³/atom
r²SCAN+rVV10 gap: 1.318 eV
r²SCAN+rVV10 direct gap: 1.318 eV
gap in the hybrid: 2.611 eV
mean inverse hole mass: 0.11 per electron mass
mean inverse electron mass: 0.52 per electron mass

Polymorph S314, which is taken as one ordered structure:
volume: 20.05 Å³/atom
r²SCAN+rVV10 gap: 1.166 eV
r²SCAN+rVV10 direct gap: 1.166 eV
gap in the hybrid: 2.444 eV
mean inverse hole mass: 0.31 per electron mass
mean inverse electron mass: 1.00 per electron mass

Polymorph S250, which is taken as one ordered structure:
volume: 20.31 Å³/atom
r²SCAN+rVV10 gap: 1.877 eV
r²SCAN+rVV10 direct gap: 1.887 eV
gap in the hybrid: 3.232 eV
mean inverse hole mass: 0.59 per electron mass
mean inverse electron mass: 0.33 per electron mass

Polymorph S509, which is taken as one ordered structure:
volume: 19.26 Å³/atom
r²SCAN+rVV10 gap: 2.306 eV
r²SCAN+rVV10 direct gap: 2.314 eV
gap in the hybrid: 3.795 eV
mean inverse hole mass: 0.77 per electron mass
mean inverse electron mass: 0.57 per electron mass

Polymorph S508, which is taken as one ordered structure:
volume: 20.79 Å³/atom
r²SCAN+rVV10 gap: 1.220 eV
r²SCAN+rVV10 direct gap: 1.304 eV
gap in the hybrid: 2.432 eV
mean inverse hole mass: 0.16 per electron mass
mean inverse electron mass: 0.36 per electron mass

The mean density of states of polymorph F1 at 300 K, per eV and atom, every 0.2 eV from -8 eV, with each ordering's valence top or Fermi level at 0:
0.10 0.11 0.01 0.08 0.28 0.20 0.10 0.00 0.00 0.00 0.00 0.00 0.00 0.00 0.01 0.03 0.08 0.03 0.07 0.13 0.21 0.22 0.19 0.28 0.25 0.26 0.32 0.33 0.42 0.55 0.66 0.54 0.26 0.09 0.14 0.05 0.00 0.04 0.21 0.15 0.04 0.00 0.00 0.00 0.00 0.00 0.00 0.00 0.00 0.03 0.17 0.35 0.32 0.33 0.37 0.36 0.37 0.40 0.45 0.50 0.51 0.50 0.57 0.56 0.59 0.58 0.62 0.67 0.65 0.67 0.67

The mean density of states of polymorph F1 at 900 K, per eV and atom, every 0.2 eV from -8 eV, with each ordering's valence top or Fermi level at 0:
0.10 0.11 0.01 0.08 0.28 0.20 0.10 0.00 0.00 0.00 0.00 0.00 0.00 0.00 0.01 0.03 0.08 0.03 0.07 0.13 0.21 0.22 0.19 0.28 0.25 0.26 0.32 0.33 0.42 0.55 0.66 0.54 0.26 0.09 0.14 0.05 0.00 0.04 0.21 0.15 0.04 0.00 0.00 0.00 0.00 0.00 0.00 0.00 0.00 0.03 0.17 0.35 0.32 0.33 0.37 0.36 0.37 0.40 0.45 0.50 0.51 0.50 0.57 0.56 0.59 0.58 0.62 0.67 0.65 0.67 0.67

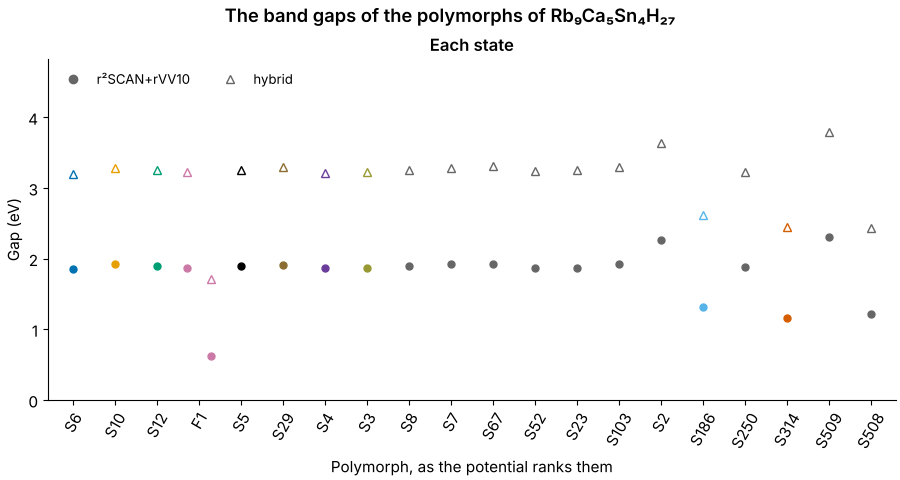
The gaps of each polymorph's states that have DFT, with the hybrid's as triangles; in r²SCAN+rVV10 S6 has 1.85 eV.

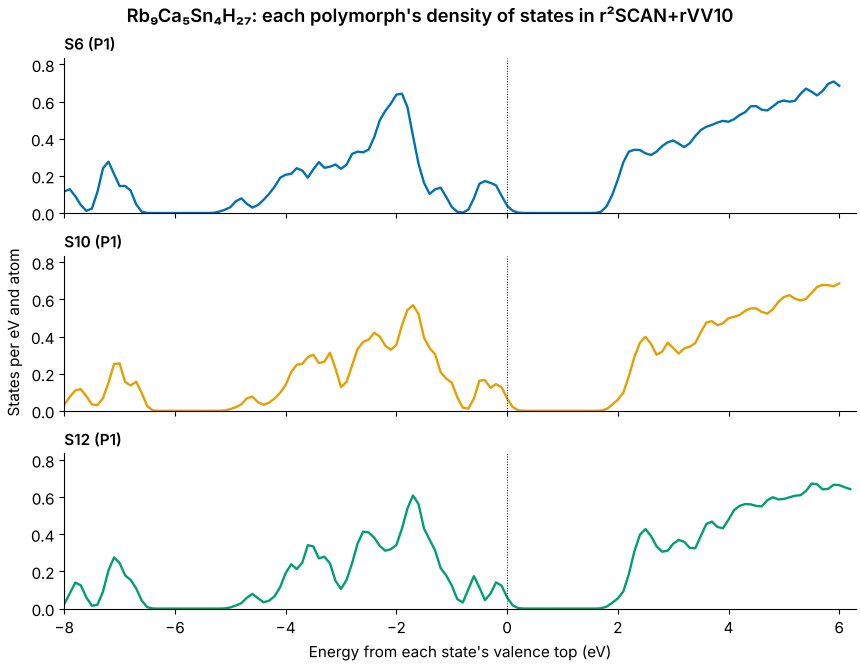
The density of states of S6, S10 and S12, the lowest 3 polymorphs in the potential at 300 K that have DFT. Each state's valence top is put at 0, and each is smeared by 0.1 eV.
